# Permittivity and Born charges: Ca9Ge4Kr5O27, polymorph S36

The nominal charges in Ca9Ge4Kr5O27 are Ca +2, Ge +4, Kr +4 and O -2.

## The electrons' response

A steady field polarises the electrons while the nuclei stay where they are. Density-functional perturbation theory gives that response, local fields included, here in HSE06 in our DFT code, starting from a mesh of 4×3×2 k-points. The cell is the one that was relaxed for the vibrations, in r²SCAN+rVV10, and the axes are its Cartesian ones. The gap in this run is 1.44 eV.

It printed the following, with the sites numbered from 0 in the order O1, O2, O3, O4, O5, O6, O7, O8, O9, O10, O11, O12, O13, O14, O15, O16, O17, O18, O19, O20, O21, O22, O23, O24, O25, O26, O27, Ca1, Ca2, Ca3, Ca4, Ca5, Ca6, Ca7, Ca8, Ca9, Ge1, Ge2, Ge3, Ge4, Kr1, Kr2, Kr3, Kr4, Kr5.

```
  ε∞ (high-frequency dielectric tensor):
        2.848927    -0.073147     0.086289
       -0.073147     2.509471    -0.014412
        0.086288    -0.014415     2.288223
  Born effective charges Z* (e; rows j = field, columns β = displacement):
    site 0:
         2.26114   -0.00074   -0.07301
         0.08950   -0.09655    0.02831
        -0.12879    0.09467    0.05837
    site 1:
        -1.76876   -0.02057    0.19404
        -0.04397   -1.88969    0.19293
         0.18410    0.15401   -1.75472
    site 2:
        -2.25030   -0.09069   -0.17418
        -0.07992   -1.57697    0.03398
        -0.24110   -0.04351   -1.40477
    site 3:
        -1.67528    0.02303    0.14781
        -0.00801   -1.83667    0.25823
         0.17786    0.20441   -1.74688
    site 4:
        -2.34488    0.01999   -0.59555
        -0.01577   -1.69625    0.10836
        -0.33510    0.02146   -1.60473
    site 5:
        -2.35829   -0.14284    0.40018
        -0.13877   -1.61666   -0.02127
         0.18157   -0.05307   -1.40075
    site 6:
         0.73644    4.03377    0.03066
        -0.19608   -1.18035   -0.08977
         0.19931    1.05812   -0.28820
    site 7:
        -0.00575   -0.00524   -0.01759
        -0.00980   -0.02447    0.01714
        -0.03379    0.02259   -0.04753
    site 8:
        -1.78482    0.06935   -0.06549
         0.12313   -1.77252   -0.19958
         0.04475   -0.17268   -1.60302
    site 9:
         0.20749    3.60574   -0.66282
         0.18145   -0.87526    0.17230
         0.04858    0.92815   -0.54440
    site 10:
        -2.28162    0.38234    0.15752
         0.42226   -1.90765   -0.16445
         0.17719   -0.10288   -1.29009
    site 11:
        -1.73349    0.04496   -0.26174
         0.05326   -2.58388    0.01801
        -0.16551    0.04727   -1.18351
    site 12:
        -1.65321   -3.61947   -0.11269
         0.18427    0.14754   -0.03255
        -0.31796   -1.01293   -0.51138
    site 13:
        -2.36062    0.47086    0.32780
         0.46706   -1.95256   -0.16288
         0.18583   -0.05217   -1.24952
    site 14:
        -2.16168   -0.21350   -0.22016
        -0.20698   -1.66940   -0.23618
        -0.29908   -0.21525   -1.47207
    site 15:
        -0.03576    0.13597    0.02128
        -0.09865    0.30642    0.10282
        -0.06386    0.14769    0.05064
    site 16:
        -1.77226   -0.60635    0.41374
         0.20635   -0.52719    0.05659
        -0.05159    0.04576   -0.56885
    site 17:
        -2.24895   -0.30151   -0.33419
        -0.20077   -1.62332   -0.23142
        -0.28971   -0.16938   -1.44950
    site 18:
         0.01166   -0.04830   -0.03399
         0.19122   -0.33029   -0.05105
         0.05685   -0.09540   -0.08020
    site 19:
        -0.88018   -4.10705    0.74900
        -0.09624    0.73265   -0.11166
        -0.10802   -1.08944   -0.07537
    site 20:
        -1.89037    0.61347   -0.51135
        -0.32274   -0.53462    0.04458
         0.17129   -0.00939   -0.67742
    site 21:
        -1.86128    0.10563   -0.08667
         0.00517   -2.48272    0.07372
        -0.03353    0.13958   -1.22144
    site 22:
        -1.73007    0.19661   -0.22887
         0.22149   -2.49134    0.21011
        -0.03633    0.08693   -1.18309
    site 23:
        -1.66484   -0.09792   -0.04574
        -0.14154   -2.53432    0.12242
         0.04229    0.17040   -1.26716
    site 24:
        -1.63272    0.03631    0.03009
         0.04630   -1.63564   -0.04809
         0.11327   -0.06424   -1.79061
    site 25:
        -2.10055   -0.18556   -0.24604
        -0.17135   -1.78406    0.05980
         0.00749    0.03864   -1.38738
    site 26:
        -0.02700    0.01821    0.02803
         0.01633   -0.00841   -0.01751
         0.02497   -0.01105    0.04483
    site 27:
         2.31448    0.02723    0.23772
         0.04096    2.47218   -0.09918
         0.05745   -0.04742    1.68806
    site 28:
         2.62918    0.02971   -0.04661
         0.18988    2.25716    0.01319
        -0.03474   -0.07495    1.54192
    site 29:
         2.36632   -0.00098    0.12946
         0.06162    2.43333   -0.06893
         0.06899   -0.04822    1.70799
    site 30:
         1.70900    0.18106   -0.34219
         0.03748    2.74521    0.14470
        -0.25182    0.13059    1.99243
    site 31:
         2.50065    0.15612    0.06057
         0.14969    2.25760    0.11830
        -0.00302   -0.09275    1.66480
    site 32:
         2.20343   -0.26258    0.36391
        -0.39947    2.35042    0.17482
         0.19797    0.21548    1.91749
    site 33:
         3.61982   -0.09367    0.14880
        -0.32815    2.28889   -0.33931
         0.37454   -0.07700    2.06862
    site 34:
         2.18461   -0.06951    0.05998
        -0.05622    2.45343   -0.16547
         0.04754    0.02816    1.94209
    site 35:
         3.00676    0.19981   -0.02733
         0.07574    2.47171    0.06414
        -0.12071    0.12029    2.04774
    site 36:
         3.25053   -0.14294    0.14438
        -0.17350    2.90397   -0.12171
         0.03822   -0.09387    2.34008
    site 37:
         2.79994   -0.21209    0.17514
        -0.21160    2.77926   -0.11322
        -0.08019   -0.01794    2.30070
    site 38:
         3.35480   -0.08776    0.05141
         0.06566    2.96987    0.21921
         0.08249    0.01635    2.20729
    site 39:
         3.14492   -0.01602    0.19814
         0.09542    2.87691    0.10581
         0.07631   -0.04422    2.25668
    site 40:
        -0.12298   -0.01345    0.00357
        -0.01673    0.08515   -0.03147
         0.00334   -0.03592    0.02573
    site 41:
         0.03763    0.00890    0.00562
         0.01010    0.05086   -0.01122
         0.00428   -0.02119   -0.08516
    site 42:
         0.01921   -0.00966   -0.01495
        -0.00635   -0.00256    0.01899
        -0.00319    0.02442    0.04508
    site 43:
        -0.00067    0.00840   -0.01763
         0.00940   -0.00790   -0.06467
        -0.02298   -0.08114    0.01557
    site 44:
        -0.01170   -0.01908    0.03993
        -0.02116    0.05869    0.02312
         0.05457    0.03107   -0.02836
  Z* charge neutrality: 6.958e-4 e pre-enforcement
```

The principal values of the electronic permittivity ε∞ are 2.275, 2.494 and 2.877, with a mean of 2.549. Their square roots, 1.508, 1.579 and 1.696, are the refractive indices well below the gap and above the vibrations.

The log of the vibrations tells of the spins.

With spin, this code has no perturbation theory for an electric field in r²SCAN, so that is in the hybrid HSE06, without a U, on the same structure and in the same spin order.

## Born charges

A Born charge Z*(αβ) is the dipole along α that appears for each Å that the atom moves along β, which is also the force along β in a field along α. The charges have to sum to zero over the cell. Our DFT code's raw ones missed that by 0.0007 e, which it took off itself. The printed tensors come to the following in e, for one atom of each site:

| Site | Atoms | Mean | Principal values of the symmetric part |
| --- | --- | --- | --- |
| O1 | 1 | 0.741 | -0.12 0.08 2.27 |
| O2 | 1 | -1.804 | -2.08 -1.80 -1.54 |
| O3 | 1 | -1.744 | -2.31 -1.57 -1.36 |
| O4 | 1 | -1.753 | -2.06 -1.74 -1.47 |
| O5 | 1 | -1.882 | -2.57 -1.71 -1.37 |
| O6 | 1 | -1.792 | -2.46 -1.62 -1.30 |
| O7 | 1 | -0.244 | -2.43 -0.29 1.98 |
| O8 | 1 | -0.026 | -0.07 -0.03 0.01 |
| O9 | 1 | -1.720 | -1.93 -1.76 -1.47 |
| O10 | 1 | -0.404 | -2.50 -0.35 1.64 |
| O11 | 1 | -1.826 | -2.57 -1.65 -1.25 |
| O12 | 1 | -1.834 | -2.59 -1.80 -1.11 |
| O13 | 1 | -0.672 | -2.78 -0.49 1.25 |
| O14 | 1 | -1.854 | -2.72 -1.65 -1.19 |
| O15 | 1 | -1.768 | -2.36 -1.64 -1.31 |
| O16 | 1 | 0.107 | -0.05 0.01 0.36 |
| O17 | 1 | -0.956 | -1.83 -0.55 -0.49 |
| O18 | 1 | -1.774 | -2.47 -1.56 -1.29 |
| O19 | 1 | -0.133 | -0.36 -0.06 0.03 |
| O20 | 1 | -0.074 | -2.33 -0.26 2.36 |
| O21 | 1 | -1.034 | -1.93 -0.65 -0.52 |
| O22 | 1 | -1.855 | -2.50 -1.86 -1.21 |
| O23 | 1 | -1.801 | -2.57 -1.69 -1.14 |
| O24 | 1 | -1.822 | -2.57 -1.65 -1.25 |
| O25 | 1 | -1.686 | -1.84 -1.63 -1.59 |
| O26 | 1 | -1.757 | -2.19 -1.73 -1.35 |
| O27 | 1 | 0.003 | -0.05 0.00 0.05 |
| Ca1 | 1 | 2.158 | 1.65 2.35 2.48 |
| Ca2 | 1 | 2.143 | 1.54 2.23 2.66 |
| Ca3 | 1 | 2.169 | 1.69 2.37 2.45 |
| Ca4 | 1 | 2.149 | 1.50 2.17 2.77 |
| Ca5 | 1 | 2.141 | 1.66 2.18 2.58 |
| Ca6 | 1 | 2.157 | 1.59 2.27 2.62 |
| Ca7 | 1 | 2.659 | 1.93 2.34 3.70 |
| Ca8 | 1 | 2.193 | 1.92 2.18 2.48 |
| Ca9 | 1 | 2.509 | 2.02 2.47 3.04 |
| Ge1 | 1 | 2.832 | 2.32 2.85 3.33 |
| Ge2 | 1 | 2.627 | 2.29 2.58 3.01 |
| Ge3 | 1 | 2.844 | 2.19 2.99 3.36 |
| Ge4 | 1 | 2.760 | 2.24 2.87 3.17 |
| Kr1 | 1 | -0.004 | -0.12 0.01 0.10 |
| Kr2 | 1 | 0.001 | -0.09 0.03 0.06 |
| Kr3 | 1 | 0.021 | -0.01 0.02 0.06 |
| Kr4 | 1 | 0.002 | -0.07 -0.01 0.08 |
| Kr5 | 1 | 0.006 | -0.08 0.03 0.07 |

The mean Born charges are -1.16 on O (nominally -2), +2.25 on Ca (nominally +2), +2.77 on Ge (nominally +4) and +0.01 on Kr (nominally +4). A Born charge differs from the ion's own charge because electrons shift along the bonds as their lengths change. The nominal charges are only those assumed for the formula, and needn't be the ions' own.

## The lattice's part

In a slow field the ions move too, along the modes that were calculated for the vibrations at Γ. A mode with the mass-weighted eigenvector e has the dipole p(α) = Σ Z*(αβ) e(β)/√m, summed over the atoms, and adds 4π(e²/4πε₀) p(α) p(β)/(V ω²) to the permittivity, where e²/4πε₀ = 14.400 eV Å.

For the mode that adds most, at 22 cm⁻¹ (A), |p|² is 0.04963 e²/amu, ω² is 0.00182 eV/Å²/amu and V is 800.05 Å³. So it adds 4π × 14.400 × 0.04963/(800.05 × 0.00182) = 6.163 to the trace, or 2.054 to the mean. All the real modes that carry a dipole follow.

| cm⁻¹ | Symmetry | Dipole p (e/√amu) | Δε xx | yy | zz | yz | xz | xy | Mean |
| --- | --- | --- | --- | --- | --- | --- | --- | --- | --- |
| 15.3 | A | -0.0416 0.0489 -0.0510 | 0.453 | 0.628 | 0.683 | -0.655 | 0.556 | -0.534 | 0.588 |
| 19.7 | A | -0.0089 0.0172 -0.0303 | 0.012 | 0.047 | 0.145 | -0.083 | 0.043 | -0.024 | 0.068 |
| 22.3 | A | 0.1228 -0.1358 0.1269 | 1.873 | 2.290 | 2.000 | -2.140 | 1.936 | -2.071 | 2.054 |
| 27.5 | A | 0.0220 -0.0394 0.0528 | 0.040 | 0.127 | 0.227 | -0.170 | 0.095 | -0.071 | 0.131 |
| 29.5 | A | 0.0069 0.0061 -0.0152 | 0.003 | 0.003 | 0.016 | -0.007 | -0.007 | 0.003 | 0.007 |
| 32.2 | A | -0.0102 0.0313 -0.0324 | 0.006 | 0.058 | 0.063 | -0.060 | 0.020 | -0.019 | 0.042 |
| 35.4 | A | 0.0044 0.0212 -0.0090 | 0.001 | 0.022 | 0.004 | -0.009 | -0.002 | 0.005 | 0.009 |
| 36.7 | A | 0.0172 -0.0064 -0.0049 | 0.013 | 0.002 | 0.001 | 0.001 | -0.004 | -0.005 | 0.005 |
| 39.7 | A | -0.0218 0.0210 -0.0299 | 0.018 | 0.017 | 0.035 | -0.025 | 0.025 | -0.018 | 0.024 |
| 41.0 | A | -0.0278 0.0207 -0.0140 | 0.028 | 0.016 | 0.007 | -0.011 | 0.014 | -0.021 | 0.017 |
| 41.9 | A | 0.0199 -0.0103 0.0105 | 0.014 | 0.004 | 0.004 | -0.004 | 0.007 | -0.007 | 0.007 |
| 44.7 | A | -0.0255 -0.0053 -0.0065 | 0.020 | 0.001 | 0.001 | 0.001 | 0.005 | 0.004 | 0.007 |
| 47.6 | A | -0.0217 0.0088 -0.0201 | 0.013 | 0.002 | 0.011 | -0.005 | 0.012 | -0.005 | 0.009 |
| 50.4 | A | 0.0109 -0.0033 -0.0023 | 0.003 | 0.000 | 0.000 | 0.000 | -0.001 | -0.001 | 0.001 |
| 53.6 | A | 0.0927 -0.0457 0.0437 | 0.184 | 0.045 | 0.041 | -0.043 | 0.087 | -0.091 | 0.090 |
| 56.2 | A | 0.0236 -0.0188 0.0043 | 0.011 | 0.007 | 0.000 | -0.002 | 0.002 | -0.009 | 0.006 |
| 59.6 | A | -0.0014 0.0254 0.0011 | 0.000 | 0.011 | 0.000 | 0.000 | 0.000 | -0.001 | 0.004 |
| 62.4 | A | -0.0180 0.0107 -0.0070 | 0.005 | 0.002 | 0.001 | -0.001 | 0.002 | -0.003 | 0.003 |
| 65.5 | A | -0.0085 -0.0074 0.0007 | 0.001 | 0.001 | 0.000 | 0.000 | 0.000 | 0.001 | 0.001 |
| 69.9 | A | -0.0232 0.0134 0.0150 | 0.007 | 0.002 | 0.003 | 0.003 | -0.004 | -0.004 | 0.004 |
| 73.0 | A | -0.0742 -0.0530 0.0395 | 0.064 | 0.032 | 0.018 | -0.024 | -0.034 | 0.045 | 0.038 |
| 73.4 | A | -0.1096 -0.0015 0.0372 | 0.137 | 0.000 | 0.016 | -0.001 | -0.047 | 0.002 | 0.051 |
| 77.1 | A | -0.1187 0.0709 -0.0027 | 0.146 | 0.052 | 0.000 | -0.002 | 0.003 | -0.087 | 0.066 |
| 78.4 | A | -0.0181 0.0606 -0.0285 | 0.003 | 0.037 | 0.008 | -0.017 | 0.005 | -0.011 | 0.016 |
| 79.3 | A | -0.0248 0.0661 -0.0124 | 0.006 | 0.043 | 0.002 | -0.008 | 0.003 | -0.016 | 0.017 |
| 82.9 | A | -0.1288 -0.1047 0.0624 | 0.148 | 0.098 | 0.035 | -0.058 | -0.072 | 0.121 | 0.094 |
| 85.2 | A | 0.0533 -0.0808 0.0056 | 0.024 | 0.055 | 0.000 | -0.004 | 0.003 | -0.037 | 0.027 |
| 88.1 | A | 0.1988 -0.0138 0.0024 | 0.313 | 0.002 | 0.000 | 0.000 | 0.004 | -0.022 | 0.105 |
| 93.4 | A | 0.0778 -0.0409 -0.0010 | 0.043 | 0.012 | 0.000 | 0.000 | -0.001 | -0.022 | 0.018 |
| 99.6 | A | -0.0049 -0.0012 0.0100 | 0.000 | 0.000 | 0.001 | 0.000 | 0.000 | 0.000 | 0.000 |
| 101.0 | A | 0.0291 -0.0029 -0.0111 | 0.005 | 0.000 | 0.001 | 0.000 | -0.002 | -0.001 | 0.002 |
| 104.2 | A | -0.0925 -0.0527 0.0302 | 0.049 | 0.016 | 0.005 | -0.009 | -0.016 | 0.028 | 0.023 |
| 106.1 | A | -0.1194 -0.0052 0.0229 | 0.078 | 0.000 | 0.003 | -0.001 | -0.015 | 0.003 | 0.027 |
| 108.9 | A | -0.0092 0.0467 -0.0750 | 0.000 | 0.011 | 0.029 | -0.018 | 0.004 | -0.002 | 0.014 |
| 114.7 | A | 0.1269 0.0339 -0.0137 | 0.075 | 0.005 | 0.001 | -0.002 | -0.008 | 0.020 | 0.027 |
| 116.6 | A | 0.0397 -0.0001 -0.0109 | 0.007 | 0.000 | 0.001 | 0.000 | -0.002 | 0.000 | 0.003 |
| 120.7 | A | 0.0158 -0.1798 0.0195 | 0.001 | 0.137 | 0.002 | -0.015 | 0.001 | -0.012 | 0.046 |
| 124.5 | A | 0.0793 -0.0216 0.0469 | 0.025 | 0.002 | 0.009 | -0.004 | 0.015 | -0.007 | 0.012 |
| 127.9 | A | 0.2131 -0.1539 0.0066 | 0.171 | 0.089 | 0.000 | -0.004 | 0.005 | -0.123 | 0.087 |
| 131.1 | A | -0.0340 0.0940 -0.0646 | 0.004 | 0.032 | 0.015 | -0.022 | 0.008 | -0.011 | 0.017 |
| 134.0 | A | 0.2397 -0.0153 0.0163 | 0.197 | 0.001 | 0.001 | -0.001 | 0.013 | -0.013 | 0.066 |
| 138.5 | A | -0.1009 0.0624 -0.0170 | 0.033 | 0.012 | 0.001 | -0.003 | 0.006 | -0.020 | 0.015 |
| 139.5 | A | 0.0850 -0.2384 0.0699 | 0.023 | 0.180 | 0.015 | -0.053 | 0.019 | -0.064 | 0.073 |
| 146.1 | A | 0.0471 0.0828 -0.0379 | 0.006 | 0.020 | 0.004 | -0.009 | -0.005 | 0.011 | 0.010 |
| 154.4 | A | 0.1949 -0.0257 0.0280 | 0.098 | 0.002 | 0.002 | -0.002 | 0.014 | -0.013 | 0.034 |
| 156.3 | A | -0.1222 0.0957 0.0303 | 0.038 | 0.023 | 0.002 | 0.007 | -0.009 | -0.029 | 0.021 |
| 159.5 | A | -0.4621 0.0658 -0.0072 | 0.516 | 0.010 | 0.000 | -0.001 | 0.008 | -0.073 | 0.176 |
| 161.7 | A | -0.0359 -0.0880 -0.0950 | 0.003 | 0.018 | 0.021 | 0.020 | 0.008 | 0.007 | 0.014 |
| 165.1 | A | -0.3030 0.1708 -0.0865 | 0.207 | 0.066 | 0.017 | -0.033 | 0.059 | -0.117 | 0.097 |
| 169.5 | A | -0.0471 0.1549 0.0268 | 0.005 | 0.051 | 0.002 | 0.009 | -0.003 | -0.016 | 0.019 |
| 172.1 | A | 0.1628 -0.1813 0.0942 | 0.055 | 0.068 | 0.018 | -0.035 | 0.032 | -0.061 | 0.047 |
| 175.0 | A | 0.1174 0.0126 -0.0233 | 0.028 | 0.000 | 0.001 | -0.001 | -0.005 | 0.003 | 0.010 |
| 180.4 | A | -0.1713 0.0254 0.1248 | 0.055 | 0.001 | 0.029 | 0.006 | -0.040 | -0.008 | 0.029 |
| 185.0 | A | 0.0491 0.0074 -0.0115 | 0.004 | 0.000 | 0.000 | 0.000 | -0.001 | 0.001 | 0.002 |
| 188.3 | A | 0.1163 -0.1190 -0.0528 | 0.023 | 0.025 | 0.005 | 0.011 | -0.011 | -0.024 | 0.018 |
| 191.2 | A | 0.1804 -0.1108 -0.1889 | 0.055 | 0.021 | 0.060 | 0.035 | -0.057 | -0.034 | 0.045 |
| 194.9 | A | -0.1346 -0.1010 0.0232 | 0.029 | 0.017 | 0.001 | -0.004 | -0.005 | 0.022 | 0.016 |
| 198.2 | A | 0.0879 0.0876 -0.0278 | 0.012 | 0.012 | 0.001 | -0.004 | -0.004 | 0.012 | 0.008 |
| 201.9 | A | -0.1064 -0.1131 -0.1431 | 0.017 | 0.019 | 0.031 | 0.024 | 0.023 | 0.018 | 0.022 |
| 203.5 | A | 0.1188 0.0894 -0.0114 | 0.021 | 0.012 | 0.000 | -0.002 | -0.002 | 0.016 | 0.011 |
| 208.1 | A | 0.3236 -0.1023 0.0552 | 0.149 | 0.015 | 0.004 | -0.008 | 0.025 | -0.047 | 0.056 |
| 211.3 | A | -0.0017 0.0314 -0.0619 | 0.000 | 0.001 | 0.005 | -0.003 | 0.000 | 0.000 | 0.002 |
| 217.2 | A | 0.1957 -0.3411 -0.0860 | 0.050 | 0.152 | 0.010 | 0.038 | -0.022 | -0.087 | 0.070 |
| 218.3 | A | 0.1306 0.2037 0.0919 | 0.022 | 0.054 | 0.011 | 0.024 | 0.015 | 0.034 | 0.029 |
| 224.2 | A | 0.0428 -0.0446 -0.0204 | 0.002 | 0.002 | 0.001 | 0.001 | -0.001 | -0.002 | 0.002 |
| 227.6 | A | 0.2338 0.2071 0.1569 | 0.065 | 0.051 | 0.029 | 0.039 | 0.044 | 0.057 | 0.048 |
| 232.4 | A | -0.3369 -0.0513 -0.0553 | 0.129 | 0.003 | 0.003 | 0.003 | 0.021 | 0.020 | 0.045 |
| 234.9 | A | -0.1611 -0.1369 -0.1707 | 0.029 | 0.021 | 0.032 | 0.026 | 0.031 | 0.025 | 0.027 |
| 239.1 | A | 0.5498 -0.4705 -0.1634 | 0.325 | 0.238 | 0.029 | 0.083 | -0.097 | -0.278 | 0.197 |
| 247.0 | A | -0.3621 -0.1669 -0.0361 | 0.132 | 0.028 | 0.001 | 0.006 | 0.013 | 0.061 | 0.054 |
| 249.2 | A | 0.1234 -0.1526 -0.0566 | 0.015 | 0.023 | 0.003 | 0.009 | -0.007 | -0.019 | 0.014 |
| 252.2 | A | 0.1777 0.1546 0.0787 | 0.031 | 0.023 | 0.006 | 0.012 | 0.014 | 0.027 | 0.020 |
| 255.1 | A | -0.0035 0.1023 0.2209 | 0.000 | 0.010 | 0.046 | 0.021 | -0.001 | 0.000 | 0.019 |
| 257.7 | A | 0.2250 -0.0037 0.1196 | 0.047 | 0.000 | 0.013 | 0.000 | 0.025 | -0.001 | 0.020 |
| 265.0 | A | -0.2810 -0.0852 0.2026 | 0.069 | 0.006 | 0.036 | -0.015 | -0.050 | 0.021 | 0.037 |
| 270.4 | A | -0.3891 0.0985 -0.1642 | 0.127 | 0.008 | 0.023 | -0.014 | 0.054 | -0.032 | 0.053 |
| 273.3 | A | -0.0052 0.2028 0.0470 | 0.000 | 0.034 | 0.002 | 0.008 | 0.000 | -0.001 | 0.012 |
| 284.7 | A | -0.2362 -0.0833 -0.1763 | 0.042 | 0.005 | 0.024 | 0.011 | 0.032 | 0.015 | 0.024 |
| 288.5 | A | -0.0538 -0.0648 0.0890 | 0.002 | 0.003 | 0.006 | -0.004 | -0.004 | 0.003 | 0.004 |
| 289.4 | A | 0.1536 -0.2152 0.2875 | 0.017 | 0.034 | 0.061 | -0.045 | 0.032 | -0.024 | 0.037 |
| 294.8 | A | 0.0068 0.4725 -0.1209 | 0.000 | 0.158 | 0.010 | -0.040 | -0.001 | 0.002 | 0.056 |
| 300.1 | A | 0.0317 0.0021 -0.0746 | 0.001 | 0.000 | 0.004 | 0.000 | -0.002 | 0.000 | 0.001 |
| 304.4 | A | 0.2588 -0.1846 0.0423 | 0.044 | 0.023 | 0.001 | -0.005 | 0.007 | -0.032 | 0.023 |
| 306.1 | A | -0.2752 0.3357 -0.0597 | 0.050 | 0.074 | 0.002 | -0.013 | 0.011 | -0.061 | 0.042 |
| 311.6 | A | -0.3831 -0.0252 0.0795 | 0.093 | 0.000 | 0.004 | -0.001 | -0.019 | 0.006 | 0.032 |
| 322.3 | A | -0.0483 -0.3515 -0.0051 | 0.001 | 0.073 | 0.000 | 0.001 | 0.000 | 0.010 | 0.025 |
| 322.9 | A | -0.2323 -0.2351 -0.0158 | 0.032 | 0.033 | 0.000 | 0.002 | 0.002 | 0.032 | 0.022 |
| 330.0 | A | 0.1322 -0.0271 0.1424 | 0.010 | 0.000 | 0.011 | -0.002 | 0.011 | -0.002 | 0.007 |
| 342.6 | A | 0.0656 -0.2345 -0.0193 | 0.002 | 0.029 | 0.000 | 0.002 | -0.001 | -0.008 | 0.010 |
| 344.2 | A | 0.2674 0.1851 -0.0424 | 0.037 | 0.018 | 0.001 | -0.004 | -0.006 | 0.026 | 0.019 |
| 352.6 | A | 0.2218 0.2982 0.1654 | 0.024 | 0.044 | 0.014 | 0.024 | 0.018 | 0.033 | 0.027 |
| 361.9 | A | 0.1008 -0.3170 -0.0478 | 0.005 | 0.047 | 0.001 | 0.007 | -0.002 | -0.015 | 0.018 |
| 366.0 | A | 0.1999 0.0816 -0.1083 | 0.018 | 0.003 | 0.005 | -0.004 | -0.010 | 0.007 | 0.009 |
| 376.7 | A | -0.0631 -0.1081 0.0554 | 0.002 | 0.005 | 0.001 | -0.003 | -0.002 | 0.003 | 0.003 |
| 380.6 | A | -0.0613 0.3103 -0.0704 | 0.002 | 0.041 | 0.002 | -0.009 | 0.002 | -0.008 | 0.015 |
| 385.8 | A | 0.3361 0.7991 -0.1637 | 0.047 | 0.264 | 0.011 | -0.054 | -0.023 | 0.111 | 0.107 |
| 392.1 | A | 0.3743 -0.1615 -0.2367 | 0.056 | 0.010 | 0.022 | 0.015 | -0.035 | -0.024 | 0.030 |
| 396.7 | A | -0.0790 -0.3794 0.1141 | 0.002 | 0.056 | 0.005 | -0.017 | -0.004 | 0.012 | 0.021 |
| 401.1 | A | -0.6993 0.3160 0.1891 | 0.187 | 0.038 | 0.014 | 0.023 | -0.051 | -0.084 | 0.080 |
| 410.2 | A | -0.4262 -0.4209 0.0196 | 0.066 | 0.065 | 0.000 | -0.003 | -0.003 | 0.066 | 0.044 |
| 415.7 | A | -0.1921 0.2974 -0.0017 | 0.013 | 0.031 | 0.000 | 0.000 | 0.000 | -0.020 | 0.015 |
| 421.3 | A | -0.3093 -0.5153 -0.5226 | 0.033 | 0.092 | 0.095 | 0.093 | 0.056 | 0.055 | 0.073 |
| 436.6 | A | -0.4596 0.3082 0.0033 | 0.068 | 0.031 | 0.000 | 0.000 | 0.000 | -0.046 | 0.033 |
| 444.0 | A | 0.0404 0.3634 -0.7475 | 0.001 | 0.041 | 0.174 | -0.085 | -0.009 | 0.005 | 0.072 |
| 459.1 | A | -0.4413 -0.2893 -0.2896 | 0.057 | 0.024 | 0.024 | 0.024 | 0.037 | 0.037 | 0.035 |
| 466.2 | A | -0.3551 -0.1512 0.0073 | 0.036 | 0.006 | 0.000 | 0.000 | -0.001 | 0.015 | 0.014 |
| 470.6 | A | -0.1269 0.1240 -0.1827 | 0.004 | 0.004 | 0.009 | -0.006 | 0.006 | -0.004 | 0.006 |
| 485.6 | A | 0.0068 -0.0666 0.0749 | 0.000 | 0.001 | 0.001 | -0.001 | 0.000 | 0.000 | 0.001 |
| 667.4 | A | -0.0494 -0.5198 0.2007 | 0.000 | 0.037 | 0.006 | -0.014 | -0.001 | 0.004 | 0.014 |
| 676.4 | A | 0.0292 0.6072 -0.1606 | 0.000 | 0.050 | 0.003 | -0.013 | -0.001 | 0.002 | 0.018 |
| 686.4 | A | -0.0513 0.4768 -0.1515 | 0.000 | 0.030 | 0.003 | -0.009 | 0.001 | -0.003 | 0.011 |
| 693.1 | A | -0.7745 -0.1510 -0.1643 | 0.077 | 0.003 | 0.003 | 0.003 | 0.016 | 0.015 | 0.028 |
| 699.5 | A | 0.2016 -0.3068 -0.2441 | 0.005 | 0.012 | 0.007 | 0.009 | -0.006 | -0.008 | 0.008 |
| 704.3 | A | -0.8633 0.2130 -0.0183 | 0.092 | 0.006 | 0.000 | 0.000 | 0.002 | -0.023 | 0.033 |
| 723.3 | A | -0.0657 -0.2210 -0.2984 | 0.001 | 0.006 | 0.010 | 0.008 | 0.002 | 0.002 | 0.006 |
| 734.2 | A | -0.5699 0.1249 -0.3515 | 0.037 | 0.002 | 0.014 | -0.005 | 0.023 | -0.008 | 0.018 |
| 739.0 | A | -0.4854 -0.0604 -0.1719 | 0.027 | 0.000 | 0.003 | 0.001 | 0.009 | 0.003 | 0.010 |
| 743.4 | A | -0.1012 -0.2328 0.3721 | 0.001 | 0.006 | 0.015 | -0.010 | -0.004 | 0.003 | 0.008 |
| 761.3 | A | 0.2784 0.2512 0.4132 | 0.008 | 0.007 | 0.018 | 0.011 | 0.012 | 0.007 | 0.011 |
| 767.7 | A | 0.3073 0.5250 0.0744 | 0.010 | 0.029 | 0.001 | 0.004 | 0.002 | 0.017 | 0.013 |
| 776.3 | A | -0.2858 0.3107 0.3346 | 0.008 | 0.010 | 0.011 | 0.011 | -0.010 | -0.009 | 0.010 |
| 782.9 | A | -0.1118 0.3580 -0.3178 | 0.001 | 0.013 | 0.010 | -0.011 | 0.004 | -0.004 | 0.008 |
| 796.7 | A | -0.3364 0.4722 0.4621 | 0.011 | 0.022 | 0.021 | 0.021 | -0.015 | -0.015 | 0.018 |
| 798.9 | A | -0.0658 -0.0161 0.5018 | 0.000 | 0.000 | 0.024 | -0.001 | -0.003 | 0.000 | 0.008 |
| 807.2 | A | -0.1454 -0.3528 0.4588 | 0.002 | 0.012 | 0.020 | -0.015 | -0.006 | 0.005 | 0.011 |
| 887.2 | A | -0.8115 -0.0201 0.0487 | 0.051 | 0.000 | 0.000 | 0.000 | -0.003 | 0.001 | 0.017 |
| 1090.7 | A | -0.0337 -0.0261 0.0125 | 0.000 | 0.000 | 0.000 | 0.000 | 0.000 | 0.000 | 0.000 |
| 1183.0 | A | -1.8805 0.3163 -0.4718 | 0.155 | 0.004 | 0.010 | -0.007 | 0.039 | -0.026 | 0.057 |
| 1403.9 | A | 0.5288 -0.1945 0.1319 | 0.009 | 0.001 | 0.001 | -0.001 | 0.002 | -0.003 | 0.003 |
| 1582.3 | A | -0.0467 -0.1182 -0.0523 | 0.000 | 0.000 | 0.000 | 0.000 | 0.000 | 0.000 | 0.000 |
| 1600.9 | A | 0.0126 -0.0016 0.0175 | 0.000 | 0.000 | 0.000 | 0.000 | 0.000 | 0.000 | 0.000 |

The mode at 3 cm⁻¹ (A) can't be told from zero, as the noise in the force constants is worth up to 14 cm⁻¹ there.

Since a mode that carries a dipole isn't safely real, the harmonic static permittivity isn't defined. ε∞ and the real modes alone give a mean of 8.97.

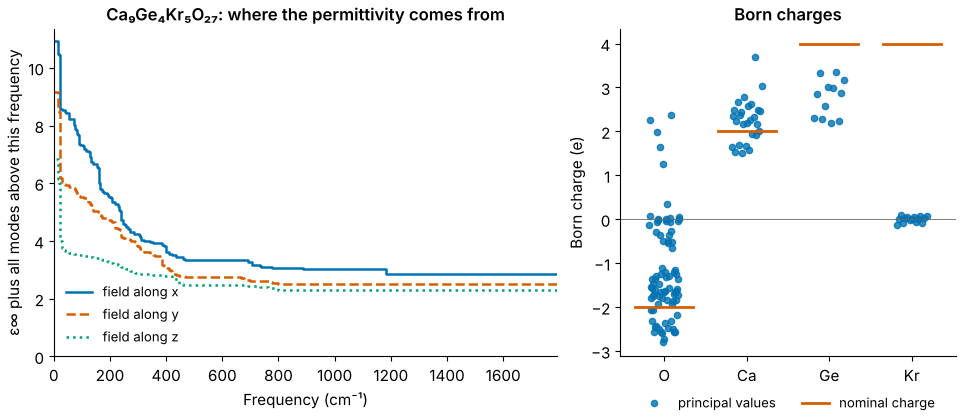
Left: the diagonal entries of the permittivity of polymorph S36 of Ca9Ge4Kr5O27, as ε∞ plus what each real polar mode adds, summed from the highest mode down. Modes that aren't safely real are left out, so they don't reach a static value. Right: the three principal values of the Born charge of each site, by element.

## Longitudinal modes

A long longitudinal wave of polarisation carries its own field, which stiffens it. For a wave along the unit vector q, the dynamical matrix gains 4π(e²/4πε₀) (q·p)(q·p)′/(V q·ε∞·q) between any two polar modes. The table has the polar modes' frequencies in cm⁻¹, in order, without that field and for waves along each axis. A row needn't be one mode throughout, since the field mixes them.

| No field | q along x | q along y | q along z |
| --- | --- | --- | --- |
| 3.4 | 3.4 | 3.4 | 3.4 |
| 15.3 | 15.6 | 15.7 | 15.9 |
| 19.7 | 19.7 | 19.7 | 19.8 |
| 22.3 | 24.5 | 25.7 | 25.9 |
| 27.5 | 27.6 | 28.2 | 29.2 |
| 29.5 | 29.5 | 29.5 | 30.1 |
| 32.2 | 32.2 | 32.4 | 32.9 |
| 35.4 | 35.4 | 35.5 | 35.5 |
| 36.7 | 36.8 | 36.7 | 36.7 |
| 39.7 | 39.7 | 39.8 | 40.0 |
| 41.0 | 41.1 | 41.1 | 41.1 |
| 41.9 | 42.0 | 41.9 | 42.0 |
| 44.7 | 44.8 | 44.7 | 44.7 |
| 47.6 | 47.6 | 47.6 | 47.6 |
| 50.4 | 50.4 | 50.4 | 50.4 |
| 53.6 | 54.2 | 53.8 | 54.0 |
| 56.2 | 56.2 | 56.2 | 56.2 |
| 59.6 | 59.6 | 59.7 | 59.6 |
| 62.4 | 62.4 | 62.4 | 62.4 |
| 65.5 | 65.5 | 65.5 | 65.5 |
| 69.9 | 69.9 | 69.9 | 69.9 |
| 73.0 | 73.1 | 73.1 | 73.1 |
| 73.4 | 74.0 | 73.4 | 73.7 |
| 77.1 | 77.7 | 77.3 | 77.1 |
| 78.4 | 78.4 | 78.6 | 78.5 |
| 79.3 | 79.3 | 79.6 | 79.3 |
| 82.9 | 83.5 | 83.6 | 83.4 |
| 85.2 | 85.3 | 85.8 | 85.2 |
| 88.1 | 90.0 | 88.1 | 88.1 |
| 93.4 | 93.8 | 93.5 | 93.4 |
| 99.6 | 99.6 | 99.6 | 99.6 |
| 101.0 | 101.0 | 101.0 | 101.0 |
| 104.2 | 104.4 | 104.3 | 104.3 |
| 106.1 | 106.7 | 106.1 | 106.2 |
| 108.9 | 108.9 | 109.0 | 109.3 |
| 114.7 | 115.1 | 114.7 | 114.7 |
| 116.6 | 116.7 | 116.6 | 116.6 |
| 120.7 | 120.7 | 121.8 | 120.7 |
| 124.5 | 124.6 | 124.5 | 124.6 |
| 127.9 | 128.9 | 128.7 | 127.9 |
| 131.1 | 131.2 | 131.5 | 131.4 |
| 134.0 | 135.5 | 134.0 | 134.0 |
| 138.5 | 138.8 | 138.6 | 138.6 |
| 139.5 | 139.8 | 141.8 | 139.8 |
| 146.1 | 146.2 | 146.5 | 146.2 |
| 154.4 | 154.8 | 154.4 | 154.4 |
| 156.3 | 156.5 | 156.6 | 156.4 |
| 159.5 | 161.6 | 159.6 | 159.5 |
| 161.7 | 162.7 | 161.9 | 162.0 |
| 165.1 | 168.9 | 165.9 | 165.4 |
| 169.5 | 169.8 | 170.1 | 169.5 |
| 172.1 | 173.4 | 173.6 | 172.5 |
| 175.0 | 175.9 | 175.0 | 175.0 |
| 180.4 | 181.6 | 180.5 | 181.1 |
| 185.0 | 185.1 | 185.0 | 185.0 |
| 188.3 | 188.6 | 188.7 | 188.4 |
| 191.2 | 192.1 | 191.6 | 192.8 |
| 194.9 | 195.4 | 195.2 | 195.0 |
| 198.2 | 198.4 | 198.4 | 198.3 |
| 201.9 | 202.1 | 202.2 | 202.9 |
| 203.5 | 203.8 | 203.7 | 203.5 |
| 208.1 | 210.4 | 208.3 | 208.3 |
| 211.3 | 211.3 | 211.3 | 211.5 |
| 217.2 | 217.7 | 217.9 | 217.4 |
| 218.3 | 218.9 | 220.7 | 218.7 |
| 224.2 | 224.2 | 224.3 | 224.2 |
| 227.6 | 228.3 | 228.6 | 228.4 |
| 232.4 | 233.5 | 232.5 | 232.5 |
| 234.9 | 235.2 | 235.1 | 235.8 |
| 239.1 | 243.7 | 244.1 | 240.3 |
| 247.0 | 248.9 | 247.9 | 247.1 |
| 249.2 | 251.0 | 250.3 | 249.3 |
| 252.2 | 254.5 | 253.5 | 252.3 |
| 255.1 | 255.1 | 255.9 | 256.4 |
| 257.7 | 259.8 | 257.7 | 258.5 |
| 265.0 | 266.7 | 265.3 | 266.5 |
| 270.4 | 273.3 | 270.6 | 271.6 |
| 273.3 | 277.4 | 274.3 | 273.4 |
| 284.7 | 286.7 | 284.8 | 285.4 |
| 288.5 | 288.6 | 288.6 | 288.6 |
| 289.4 | 290.8 | 290.0 | 292.7 |
| 294.8 | 294.8 | 298.8 | 296.2 |
| 300.1 | 300.1 | 300.1 | 300.5 |
| 304.4 | 305.0 | 304.7 | 304.5 |
| 306.1 | 307.8 | 309.9 | 306.3 |
| 311.6 | 317.2 | 311.6 | 311.9 |
| 322.3 | 322.3 | 322.7 | 322.3 |
| 322.9 | 325.6 | 327.2 | 322.9 |
| 330.0 | 330.9 | 330.0 | 330.7 |
| 342.6 | 342.7 | 343.3 | 342.7 |
| 344.2 | 346.1 | 345.2 | 344.2 |
| 352.6 | 354.0 | 354.2 | 353.3 |
| 361.9 | 362.1 | 363.6 | 361.9 |
| 366.0 | 366.9 | 366.1 | 366.3 |
| 376.7 | 376.8 | 376.8 | 376.8 |
| 380.6 | 380.6 | 381.1 | 380.7 |
| 385.8 | 386.9 | 391.5 | 386.3 |
| 392.1 | 393.6 | 393.7 | 393.2 |
| 396.7 | 396.7 | 399.3 | 397.0 |
| 401.1 | 406.8 | 405.0 | 401.9 |
| 410.2 | 414.6 | 413.3 | 410.2 |
| 415.7 | 418.2 | 417.7 | 415.7 |
| 421.3 | 426.6 | 432.4 | 425.9 |
| 436.6 | 443.8 | 440.5 | 436.6 |
| 444.0 | 445.1 | 454.4 | 455.6 |
| 459.1 | 463.0 | 464.9 | 466.2 |
| 466.2 | 470.1 | 469.6 | 466.9 |
| 470.6 | 479.5 | 479.8 | 475.9 |
| 485.6 | 485.6 | 486.5 | 486.1 |
| 667.4 | 667.4 | 669.7 | 668.1 |
| 676.4 | 676.4 | 680.9 | 676.8 |
| 686.4 | 686.4 | 691.3 | 686.7 |
| 693.1 | 696.4 | 694.3 | 693.5 |
| 699.5 | 699.8 | 702.0 | 700.5 |
| 704.3 | 715.7 | 707.1 | 704.3 |
| 723.3 | 723.4 | 724.5 | 724.4 |
| 734.2 | 736.6 | 734.5 | 735.6 |
| 739.0 | 743.2 | 739.1 | 739.4 |
| 743.4 | 748.0 | 744.4 | 745.9 |
| 761.3 | 762.8 | 761.9 | 763.8 |
| 767.7 | 770.0 | 771.5 | 767.9 |
| 776.3 | 778.5 | 778.2 | 777.7 |
| 782.9 | 783.3 | 786.2 | 784.4 |
| 796.7 | 798.6 | 798.9 | 797.6 |
| 798.9 | 799.6 | 801.7 | 803.4 |
| 807.2 | 807.7 | 814.1 | 818.7 |
| 887.2 | 897.0 | 887.2 | 887.3 |
| 1090.7 | 1090.7 | 1090.7 | 1090.7 |
| 1183.0 | 1219.4 | 1184.2 | 1185.8 |
| 1403.9 | 1406.7 | 1404.3 | 1404.1 |
| 1582.3 | 1582.3 | 1582.4 | 1582.3 |
| 1600.9 | 1600.9 | 1600.9 | 1600.9 |

Over all directions the highest polar vibration reaches 1601 cm⁻¹, against 1601 without the field.

## Error bars

The response was calculated again on the same structure on a mesh of 5×4×2, to see how much rests on the k-points. That run printed:

```
  ε∞ (high-frequency dielectric tensor):
        2.849115    -0.073192     0.086287
       -0.073192     2.509582    -0.014414
        0.086286    -0.014417     2.288235
  Born effective charges Z* (e; rows j = field, columns β = displacement):
    site 0:
         2.26114   -0.00074   -0.07300
         0.08950   -0.09656    0.02831
        -0.12879    0.09467    0.05837
    site 1:
        -1.76876   -0.02057    0.19405
        -0.04396   -1.88969    0.19293
         0.18409    0.15401   -1.75471
    site 2:
        -2.25031   -0.09070   -0.17419
        -0.07992   -1.57697    0.03398
        -0.24110   -0.04351   -1.40477
    site 3:
        -1.67527    0.02303    0.14781
        -0.00800   -1.83667    0.25822
         0.17786    0.20441   -1.74686
    site 4:
        -2.34488    0.01999   -0.59557
        -0.01577   -1.69624    0.10836
        -0.33510    0.02146   -1.60472
    site 5:
        -2.35829   -0.14284    0.40017
        -0.13877   -1.61666   -0.02127
         0.18157   -0.05307   -1.40074
    site 6:
         0.73641    4.03375    0.03066
        -0.19607   -1.18033   -0.08976
         0.19931    1.05812   -0.28820
    site 7:
        -0.00575   -0.00524   -0.01759
        -0.00980   -0.02447    0.01714
        -0.03379    0.02259   -0.04754
    site 8:
        -1.78481    0.06935   -0.06550
         0.12313   -1.77252   -0.19958
         0.04475   -0.17267   -1.60301
    site 9:
         0.20751    3.60572   -0.66279
         0.18146   -0.87526    0.17230
         0.04858    0.92815   -0.54440
    site 10:
        -2.28162    0.38234    0.15752
         0.42226   -1.90764   -0.16445
         0.17719   -0.10288   -1.29009
    site 11:
        -1.73349    0.04497   -0.26175
         0.05326   -2.58388    0.01801
        -0.16551    0.04727   -1.18350
    site 12:
        -1.65320   -3.61942   -0.11268
         0.18426    0.14754   -0.03256
        -0.31797   -1.01293   -0.51138
    site 13:
        -2.36063    0.47086    0.32781
         0.46706   -1.95255   -0.16289
         0.18583   -0.05217   -1.24952
    site 14:
        -2.16168   -0.21350   -0.22016
        -0.20698   -1.66940   -0.23618
        -0.29908   -0.21525   -1.47208
    site 15:
        -0.03577    0.13598    0.02129
        -0.09864    0.30642    0.10282
        -0.06386    0.14769    0.05064
    site 16:
        -1.77224   -0.60636    0.41374
         0.20635   -0.52718    0.05659
        -0.05161    0.04576   -0.56885
    site 17:
        -2.24895   -0.30152   -0.33421
        -0.20076   -1.62332   -0.23141
        -0.28971   -0.16938   -1.44950
    site 18:
         0.01167   -0.04832   -0.03399
         0.19121   -0.33028   -0.05105
         0.05685   -0.09540   -0.08020
    site 19:
        -0.88016   -4.10704    0.74899
        -0.09625    0.73262   -0.11166
        -0.10802   -1.08944   -0.07537
    site 20:
        -1.89039    0.61347   -0.51136
        -0.32273   -0.53461    0.04459
         0.17130   -0.00940   -0.67742
    site 21:
        -1.86128    0.10563   -0.08667
         0.00517   -2.48272    0.07372
        -0.03353    0.13958   -1.22144
    site 22:
        -1.73007    0.19662   -0.22886
         0.22149   -2.49134    0.21010
        -0.03633    0.08693   -1.18309
    site 23:
        -1.66484   -0.09791   -0.04575
        -0.14154   -2.53432    0.12242
         0.04229    0.17040   -1.26715
    site 24:
        -1.63272    0.03631    0.03009
         0.04630   -1.63564   -0.04809
         0.11327   -0.06424   -1.79061
    site 25:
        -2.10054   -0.18555   -0.24603
        -0.17135   -1.78406    0.05980
         0.00749    0.03864   -1.38738
    site 26:
        -0.02700    0.01821    0.02803
         0.01633   -0.00841   -0.01751
         0.02496   -0.01105    0.04483
    site 27:
         2.31447    0.02724    0.23773
         0.04096    2.47217   -0.09918
         0.05745   -0.04742    1.68805
    site 28:
         2.62918    0.02971   -0.04662
         0.18988    2.25716    0.01319
        -0.03474   -0.07495    1.54192
    site 29:
         2.36632   -0.00097    0.12947
         0.06162    2.43332   -0.06893
         0.06900   -0.04823    1.70799
    site 30:
         1.70900    0.18107   -0.34221
         0.03748    2.74520    0.14470
        -0.25182    0.13059    1.99243
    site 31:
         2.50065    0.15612    0.06058
         0.14970    2.25761    0.11830
        -0.00302   -0.09275    1.66480
    site 32:
         2.20343   -0.26258    0.36391
        -0.39947    2.35042    0.17483
         0.19797    0.21548    1.91749
    site 33:
         3.61981   -0.09366    0.14876
        -0.32815    2.28888   -0.33931
         0.37455   -0.07700    2.06862
    site 34:
         2.18461   -0.06952    0.05999
        -0.05622    2.45343   -0.16547
         0.04754    0.02816    1.94208
    site 35:
         3.00676    0.19983   -0.02732
         0.07574    2.47170    0.06415
        -0.12071    0.12028    2.04773
    site 36:
         3.25053   -0.14295    0.14440
        -0.17350    2.90397   -0.12171
         0.03822   -0.09387    2.34007
    site 37:
         2.79994   -0.21211    0.17514
        -0.21160    2.77926   -0.11322
        -0.08019   -0.01794    2.30070
    site 38:
         3.35480   -0.08776    0.05140
         0.06565    2.96988    0.21921
         0.08249    0.01635    2.20729
    site 39:
         3.14494   -0.01603    0.19816
         0.09541    2.87691    0.10581
         0.07631   -0.04422    2.25667
    site 40:
        -0.12298   -0.01345    0.00357
        -0.01673    0.08515   -0.03147
         0.00334   -0.03592    0.02573
    site 41:
         0.03762    0.00890    0.00562
         0.01010    0.05086   -0.01122
         0.00428   -0.02119   -0.08516
    site 42:
         0.01921   -0.00966   -0.01495
        -0.00635   -0.00256    0.01899
        -0.00319    0.02442    0.04508
    site 43:
        -0.00067    0.00840   -0.01763
         0.00940   -0.00790   -0.06467
        -0.02298   -0.08114    0.01557
    site 44:
        -0.01170   -0.01908    0.03994
        -0.02115    0.05869    0.02312
         0.05457    0.03107   -0.02836
  Z* charge neutrality: 6.907e-4 e pre-enforcement
```

Its mean ε∞ is 2.5490, and its Born charges differ from the first run's by at most 0.001 e.

The mean of ε∞ is 2.55 ± 0.01. None of the tests changes it in these digits.

The error bars are numerical, and rounded up. They leave out the functional's own error, which is usually the larger, and all effects of temperature.

```
Our DFT code, HSE06 with spin, ε∞ and the Born charges: 45 atoms (P1 at rest), 4×3×2 k-points, 500 eV, 6.3 min on one NVIDIA GB200 GPU
Our DFT code, HSE06 with spin, ε∞ and the Born charges on the finer mesh: 45 atoms (P1 at rest), 5×4×2 k-points, 500 eV, 9.8 min (median of 2 runs) on one NVIDIA GB200 GPU
```

## Limits

The static value is harmonic, at 0 K and fixed cell shape, and leaves out any conduction by ions or electrons.
